# Growing a film: the amorphous limit and substrates: KY6AgAuBr21, polymorph F2

The nominal charges in KY6AgAuBr21 are K +1, Y +3, Ag +1, Au +1 and Br -1.

Five copies of S1, of 120 atoms each, were melted in the learned potential at 2000 K, which is superheated and no melting point, and held there for 8 ps. Each liquid was relaxed as it stood, and also cooled from 1500 to 400 K at 34.4 K/ps and then relaxed.

To melt it, the crystal was expanded and heated in steps. The slowest element's mean square displacement in each step, as the median of the five, and then in each held liquid over its second half:
```
1200 K  0.95 Å²
1600 K  1.90 Å²
2000 K  4.55 Å²
in the liquids: 11.6 11.3 10.5 6.7 10.8 Å²
```

Energies in meV/atom at 0 K. Strongest Bragg peak (S1 has 0.95; above 0.5 not counted as a glass). Share of the nominal anions bonded to another one.
```
melt  quench   E - E(S1)  V/V(S1)  Bragg peak  paired anions
   1  at once      +81.1     1.03        0.10           0.00
   2  at once      +80.2     1.04        0.14           0.00
   3  at once      +84.5     1.05        0.12           0.00
   4  at once      +70.5     1.02        0.12           0.00
   5  at once      +86.3     1.00        0.17           0.00
   1  cooled       +72.5     1.11        0.12           0.00
   2  cooled       +65.8     1.05        0.33           0.00
   3  cooled       +65.7     1.12        0.14           0.00
   4  cooled       +55.3     1.05        0.14           0.00
   5  cooled       +66.1     1.10        0.21           0.00
at once: 5 glasses, lowest +70.5, mean +80.5, standard deviation 6.1
cooled: 5 glasses, lowest +55.3, mean +65.1, standard deviation 6.2
```

The samples are small and were cooled in picoseconds, so a real amorphous film would lie lower, and the limit is an upper bound. The standard deviation is between melts, and leaves out the error of the potential. Only lattices were compared, with nothing calculated of the interface or of reactions at it. Matches in large cells often arise by chance.

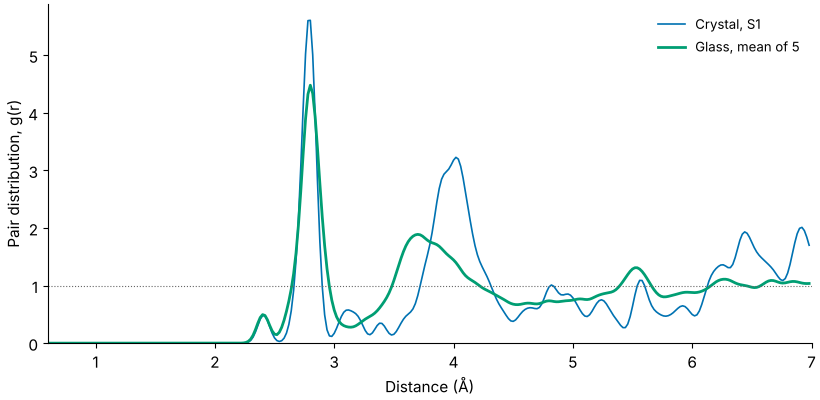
The pair distribution of all atoms in S1 and in the cooled glasses, broadened by 0.05 Å.

Each close polymorph's matches follow. Planes are indexed in the conventional cell on the first line, and a positive strain stretches the film.

```
F2: P1, a b c 10.933 12.224 15.737, angles 82.0 83.6 75.7, from DFT, at this ordering's positions with shared sites taken as one
substrates that match: 0 of 29
```

```
F3-1: P1, a b c 10.847 12.171 15.876, angles 82.6 84.6 76.2, from DFT
substrates that match: 0 of 29
```

```
F2-6: P1, a b c 10.857 12.256 15.789, angles 82.5 83.8 75.7, from DFT
substrates that match: 0 of 29
```

```
F1: P-1, a b c 11.047 12.149 15.671, angles 81.3 83.4 75.6, from DFT, at this ordering's positions with shared sites taken as one
substrates that match: 0 of 29
```

```
F2-3: P1, a b c 10.847 12.242 15.842, angles 82.5 83.6 75.9, from DFT
substrates that match: 0 of 29
```

```
F2-4: P1, a b c 10.883 12.209 15.825, angles 82.2 83.6 75.9, from DFT
substrates that match: 0 of 29
```

```
S25: P1, a b c 9.811 12.658 17.576, angles 93.0 103.7 105.4, from DFT
substrates that match: 0 of 29
```

```
S16: P1, a b c 9.815 12.572 17.757, angles 92.9 105.3 105.4, from DFT
substrates that match: 0 of 29
```

```
F3: P1, a b c 10.883 12.237 15.763, angles 83.3 83.3 77.3, from DFT, at this ordering's positions with shared sites taken as one
substrates that match: 0 of 29
```
